# Phonon polaritons: SbWS4F, polymorph S2

The nominal charges in SbWS4F are Sb +3, W +6, S -2 and F -1.

The modes are from r²SCAN+rVV10, and the response to a field from r²SCAN, in our DFT code.

Light and a polar vibration of the same frequency mix into a phonon polariton. Its wave vector is k = 2πν√ε(ν), where ε(ν) is ε∞ plus each mode's S/(ν₀² − ν²). The strengths S follow from the Born charges and the modes, and are printed in the log of the infrared spectrum.

With ε∞ of 9.075, 8.389 and 4.376 along x, y and z, and without damping, these give the following. A dash marks a negative permittivity, at which no wave travels. Only the diagonal is used, which is approximate in a crystal of this low symmetry.

| cm⁻¹ | ε xx | ε yy | ε zz | k/2π along x, y, z's fields (cm⁻¹) |
| --- | --- | --- | --- | --- |
| 10.4 | 13.64 | 11.90 | 5.32 | 38 36 24 |
| 20.4 | 13.54 | 12.11 | 5.35 | 75 71 47 |
| 30.4 | 13.84 | 13.08 | 5.42 | 113 110 71 |
| 40.4 | 14.21 | 12.69 | 5.47 | 152 144 94 |
| 50.4 | 13.28 | -10.37 | 4.89 | 184 – 111 |
| 60.4 | 17.44 | 9.62 | 5.44 | 252 187 141 |
| 70.4 | 10.36 | 11.92 | 5.68 | 227 243 168 |
| 80.4 | 14.22 | 20.11 | 6.59 | 303 361 206 |
| 90.4 | 12.33 | -4.48 | 5.46 | 317 – 211 |
| 100.4 | 15.60 | 7.32 | 5.10 | 397 272 227 |
| 110.4 | 10.54 | 7.52 | 5.55 | 358 303 260 |
| 120.4 | 14.77 | 9.25 | 6.43 | 463 366 305 |
| 130.4 | 8.48 | 5.85 | 0.67 | 380 315 107 |
| 140.4 | 10.72 | 6.64 | 1.37 | 460 362 164 |
| 150.4 | 13.07 | 9.67 | 4.52 | 544 468 320 |
| 160.4 | 14.28 | 7.06 | 4.30 | 606 426 333 |
| 170.4 | 15.84 | 8.68 | 4.74 | 678 502 371 |
| 180.4 | 19.27 | 9.25 | 5.01 | 792 549 404 |
| 190.4 | 23.79 | 9.47 | 4.91 | 929 586 422 |
| 200.4 | 7.19 | 9.64 | 5.03 | 537 622 450 |
| 210.4 | 19.05 | 10.43 | 5.33 | 918 680 486 |
| 220.4 | 26.38 | 11.90 | 5.03 | 1132 760 495 |
| 230.4 | 876.09 | 8.23 | 5.16 | 6820 661 523 |
| 240.4 | -13.49 | 9.04 | 5.53 | – 723 565 |
| 250.4 | -1.78 | 10.41 | 6.02 | – 808 615 |
| 260.4 | 2.44 | 12.95 | 7.43 | 407 937 710 |
| 270.4 | 3.30 | 0.22 | -1.91 | 491 126 – |
| 280.4 | 6.37 | 20.12 | 7.48 | 708 1258 767 |
| 290.4 | 6.75 | 2.55 | 2.89 | 755 464 493 |
| 300.4 | 6.25 | 5.25 | 3.85 | 751 688 589 |
| 310.4 | 18.45 | 8.55 | 8.63 | 1333 908 912 |
| 320.4 | 4.43 | 6.67 | 3.52 | 674 828 601 |
| 330.4 | 6.11 | 7.35 | 4.15 | 816 896 673 |
| 340.4 | 6.85 | 7.84 | 4.50 | 891 953 722 |
| 350.4 | 7.60 | 8.61 | 5.05 | 966 1028 787 |
| 360.4 | 4.37 | 0.02 | -2.08 | 754 46 – |
| 370.4 | 7.31 | 6.95 | 3.82 | 1002 976 724 |
| 380.4 | 7.71 | 7.48 | 4.17 | 1056 1040 777 |
| 390.4 | 8.00 | 7.71 | 4.36 | 1104 1084 815 |
| 400.4 | 8.25 | 7.87 | 4.49 | 1150 1123 849 |
| 410.4 | 8.42 | 7.99 | 4.62 | 1191 1160 883 |
| 420.4 | 8.77 | 8.10 | 4.68 | 1245 1196 909 |
| 430.4 | 9.13 | 8.20 | 4.84 | 1301 1233 947 |
| 440.4 | 9.68 | 8.31 | 6.94 | 1370 1270 1160 |
| 450.4 | 10.65 | 8.41 | 4.93 | 1470 1306 1000 |
| 460.4 | 13.75 | 8.53 | 5.30 | 1707 1345 1060 |
| 470.4 | -27.69 | 8.58 | 3.67 | – 1378 901 |
| 480.4 | 3.93 | 8.87 | 3.43 | 953 1431 889 |
| 490.4 | 6.08 | 9.39 | 5.12 | 1209 1502 1110 |
| 500.4 | 6.72 | 9.69 | 5.85 | 1298 1557 1210 |
| 510.4 | 7.18 | 11.81 | 7.84 | 1367 1754 1429 |
| 520.4 | 7.31 | -4.04 | -6.39 | 1407 – – |
| 530.4 | 7.59 | 6.02 | 2.77 | 1461 1301 883 |
| 540.4 | 7.74 | 7.11 | 3.90 | 1504 1441 1067 |
| 550.4 | 7.86 | 7.62 | 4.59 | 1543 1519 1179 |
| 560.4 | 7.96 | 8.05 | 5.46 | 1581 1590 1309 |
| 570.4 | 8.04 | 9.02 | 8.21 | 1618 1713 1634 |
| 580.4 | 8.10 | 4.46 | -6.46 | 1651 1226 – |
| 590.4 | 8.16 | 7.03 | 1.52 | 1687 1566 729 |
| 600.4 | 8.22 | 7.42 | 2.61 | 1721 1635 971 |
| 610.4 | 8.26 | 7.59 | 3.06 | 1755 1682 1068 |
| 620.4 | 8.31 | 7.70 | 3.32 | 1788 1722 1130 |
| 630.4 | 8.34 | 7.78 | 3.48 | 1821 1758 1176 |
| 640.4 | 8.38 | 7.84 | 3.60 | 1854 1793 1215 |
| 650.4 | 8.41 | 7.88 | 3.69 | 1886 1826 1249 |
| 660.4 | 8.44 | 7.92 | 3.76 | 1918 1858 1280 |
| 670.4 | 8.47 | 7.95 | 3.81 | 1951 1890 1309 |
| 680.4 | 8.49 | 7.98 | 3.86 | 1983 1922 1337 |
| 690.4 | 8.51 | 8.00 | 3.90 | 2014 1953 1363 |
| 700.4 | 8.53 | 8.02 | 3.93 | 2046 1984 1389 |
| 710.4 | 8.55 | 8.04 | 3.96 | 2078 2015 1414 |
| 720.4 | 8.57 | 8.06 | 3.99 | 2109 2045 1439 |
| 730.4 | 8.59 | 8.08 | 4.01 | 2141 2076 1463 |

Where some of the whole tensor's principal values are negative and others positive the crystal is hyperbolic, and guides light on cones. These are the ranges over which the number of negative values stays the same, leaving out those narrower than 3 cm⁻¹:

| From (cm⁻¹) | To (cm⁻¹) | Signs |
| --- | --- | --- |
| 231 | 254 | one principal value negative |
| 268 | 273 | one principal value negative |
| 283 | 289 | one principal value negative |
| 312 | 316 | one principal value negative |
| 359 | 362 | one principal value negative |
| 469 | 475 | one principal value negative |
| 518 | 527 | one principal value negative |
| 577 | 586 | one principal value negative |

A flat face binds a surface polariton near where ε rises through −1, and a small sphere resonates where it rises through −2. Taking each axis as if it were isotropic, and leaving out crossings that lie within 1 cm⁻¹ of a mode with strength along that axis:

| Axis | ε = −1 (cm⁻¹) | ε = −2 (cm⁻¹) |
| --- | --- | --- |
| x | 126, 198, 252, 314, 474 | 198, 250, 314, 474 |
| y | 51, 228, 270, 288, 521, 579 | 51, 228, 270, 287, 521, 578 |
| z | 130, 271, 285, 313, 523, 584 | 130, 270, 285, 522, 583 |

With a break of under 0.5 cm⁻¹ taken as none, the widest band in which ε is under −1 is 230.6–251.8 cm⁻¹ along x, 283.2–287.5 cm⁻¹ along y and 577.4–583.8 cm⁻¹ along z. Such a band can end within 1 cm⁻¹ of a mode, and so at a crossing that the table leaves out.

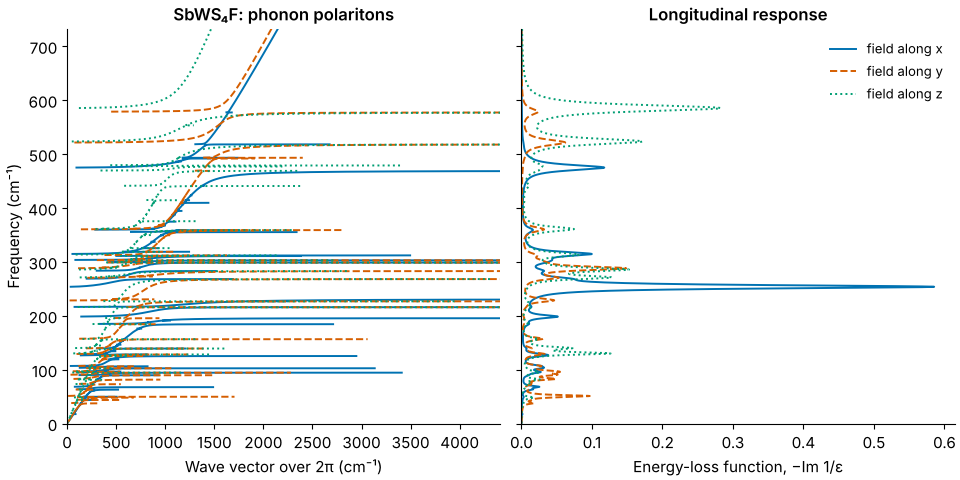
Left: the dispersion of light in polymorph S2 of SbWS4F, without damping, for a field along each Cartesian axis. No wave travels where a curve is missing. Right: the energy-loss function with the assumed widths, which peaks at the longitudinal frequencies.

The widest ranges over which it is hyperbolic without a break, on a grid with steps of 0.12 cm⁻¹, are 231–254, 518–527 and 577–586 cm⁻¹.
